# The vibrations of Fe5Ni4O2F14

The nominal charges in Fe5Ni4O2F14 are Fe +2, Ni +2, O -2 and F -1. These are the harmonic vibrations of its low states, in a learned interatomic potential.

## S1, at 0.0 meV/atom

Harmonic phonons, in a supercell of 150 atoms: the mean frequency is 8.44 THz and the highest 16.99 THz.
At the few wave vectors tested for instability, no mode lies below 0.3i THz.
The zero-point energy is 52.3 meV/atom. The vibrational free energy is 20.7 meV/atom at 300 K and -211.9 at 900 K, with entropies of 2.72 and 5.79 k per atom.

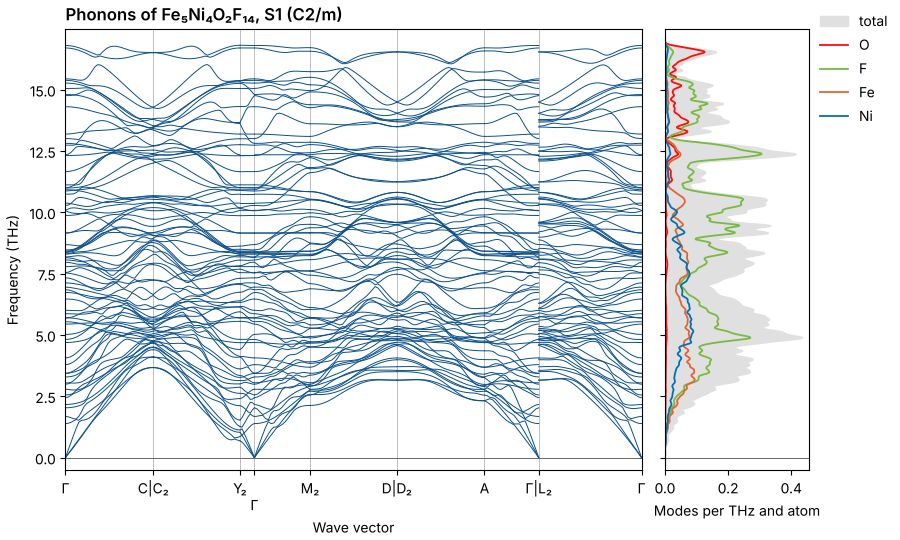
The phonon dispersion of S1, the lowest state, and its density of states by element, from finite displacements in a supercell of 1200 atoms in the learned potential, with no splitting of longitudinal and transverse optical modes at Γ. No branch is imaginary. The top tenth of the frequency range, which ends near 16.8 THz, is 60% O and 31% F by kinetic energy, and the lowest 15% of the modes are 45% F, 37% Fe and 17% Ni.

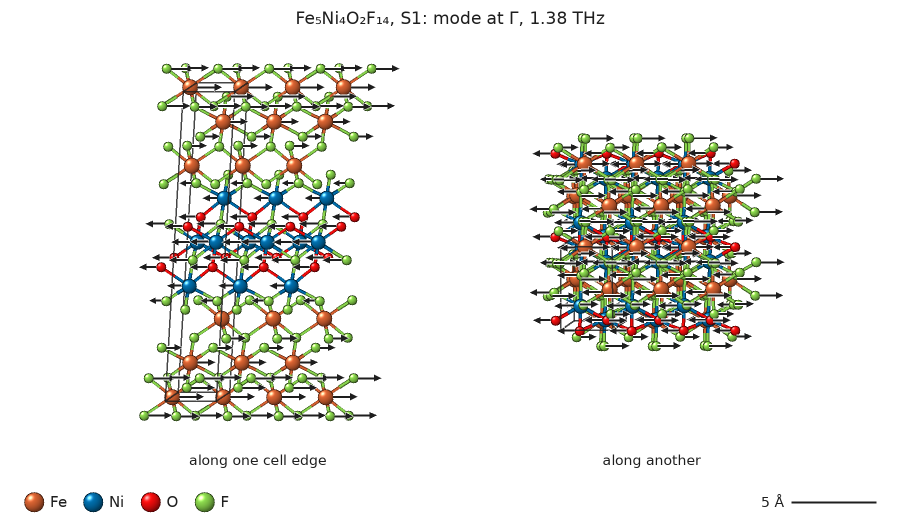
The lowest optical mode at Γ, in S1: 1.38 THz (46 cm⁻¹). By kinetic energy it is 33% Fe, 32% Ni and 30% F. The arrows give the atoms' displacements, much enlarged and seen along two edges of the cell. Those under 15% of the largest are left out.

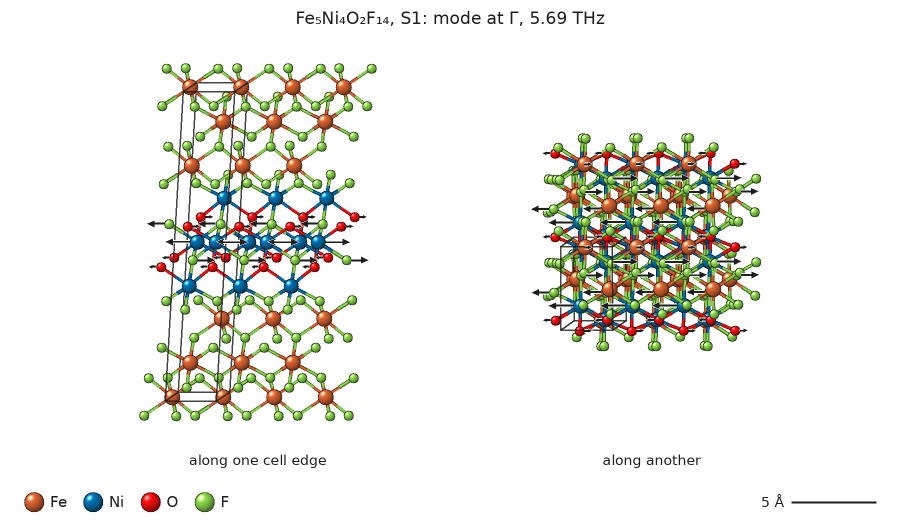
The mode at Γ in which Ni carries most of the motion, in S1: 5.69 THz (190 cm⁻¹). By kinetic energy it is 83% Ni and 15% F. The arrows give the atoms' displacements, much enlarged and seen along two edges of the cell. Those under 15% of the largest are left out.

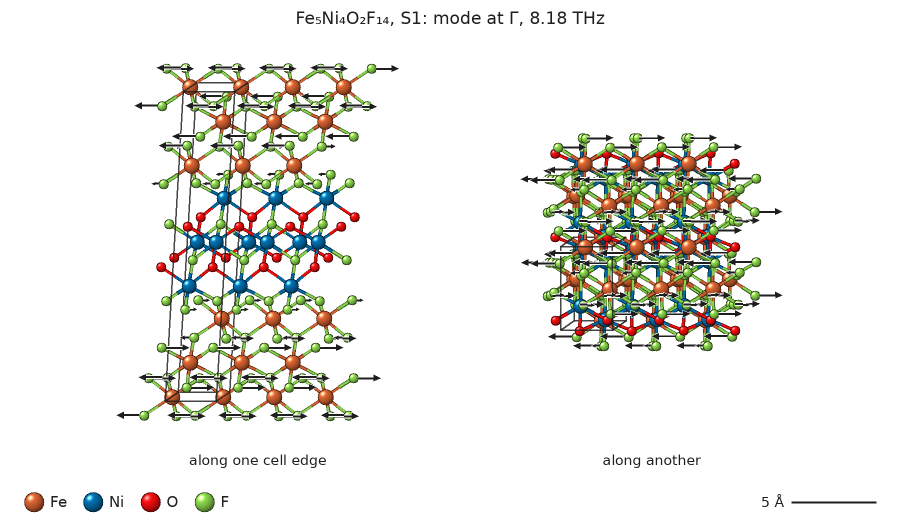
The mode at Γ in which F carries most of the motion, in S1: 8.18 THz (273 cm⁻¹). By kinetic energy it is 100% F. The arrows give the atoms' displacements, much enlarged and seen along two edges of the cell. Those under 15% of the largest are left out.

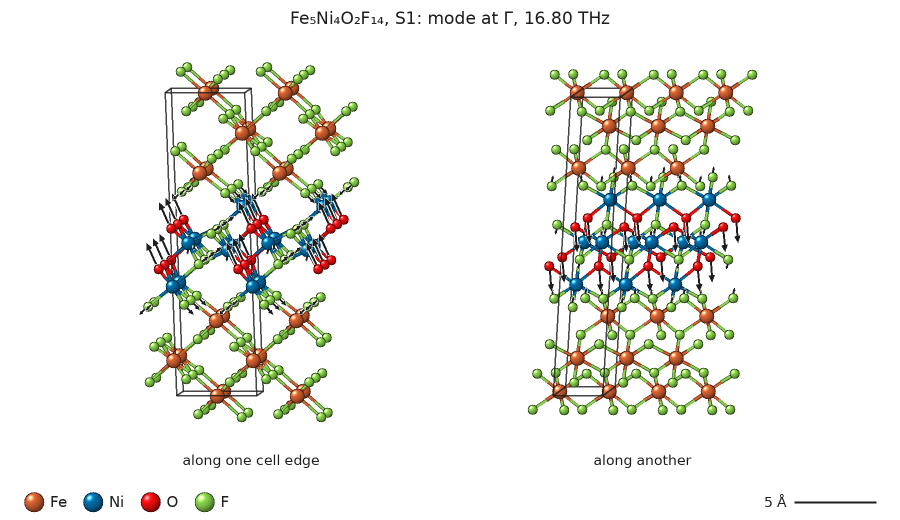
The highest mode at Γ, in S1: 16.80 THz (561 cm⁻¹). By kinetic energy it is 58% O and 30% F. The arrows give the atoms' displacements, much enlarged and seen along two edges of the cell. Those under 15% of the largest are left out.
